# The vibrations of Zr2Ti2Mn3Fe2Sn3F44

The nominal charges in Zr2Ti2Mn3Fe2Sn3F44 are Zr +4, Ti +4, Mn +4, Fe +2, Sn +4 and F -1. These are the harmonic vibrations of its low states, in a learned interatomic potential.

## S1, at 0.0 meV/atom

Harmonic phonons, in a supercell of 112 atoms: the mean frequency is 9.30 THz and the highest 24.20 THz.
This small supercell only interpolates most wave vectors, so imaginary modes in it are weak evidence of instability. They came out at q = (0, 0.5, 0.5), 3.64i THz (its cell is too large to follow); q = (0, 0.5, 0), 3.62i THz (its cell is too large to follow); q = (0.5, 0, 0.5), 1.72i THz (its cell is too large to follow); q = (0.5, 0, 0), 1.71i THz (its cell is too large to follow).
On the mesh, 0.9% of the modes came out below 0.3i THz. Imaginary modes count as real in what follows.
The zero-point energy is 57.9 meV/atom. The vibrational free energy is 23.9 meV/atom at 300 K and -208.7 at 900 K, with entropies of 2.77 and 5.78 k per atom.

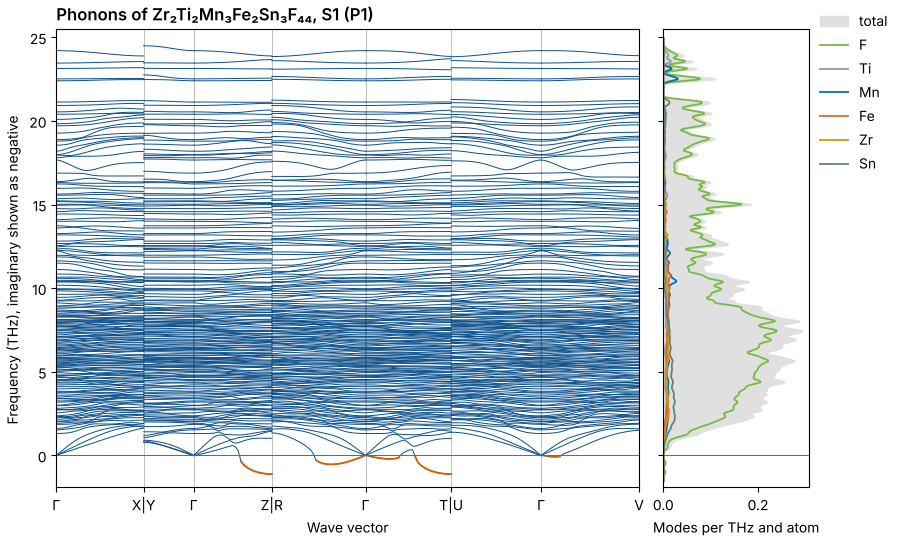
The phonon dispersion of S1, the lowest state, and its density of states by element, from finite displacements in a supercell of 896 atoms in the learned potential, with no splitting of longitudinal and transverse optical modes at Γ. Branches fall to 1.12i THz, and 0.1% of all modes lie below 0.3i THz, so it is dynamically unstable. The top tenth of the frequency range, which ends near 24.5 THz, is 71% F and 17% Mn by kinetic energy.

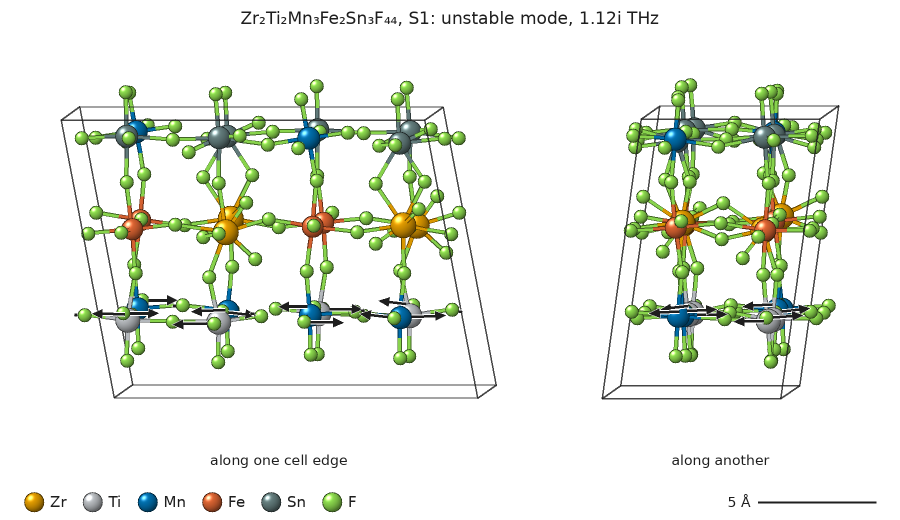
The softest mode of S1 among the wave vectors that the supercell holds, 1.12i THz at q = (0, 0.5, 0) in the primitive cell's axes, which is 99% F by kinetic energy. Moved along it and relaxed, the structure fell by 0.2 meV/atom. The arrows give the atoms' displacements, much enlarged and seen along two edges of the cell. Those under 15% of the largest are left out.

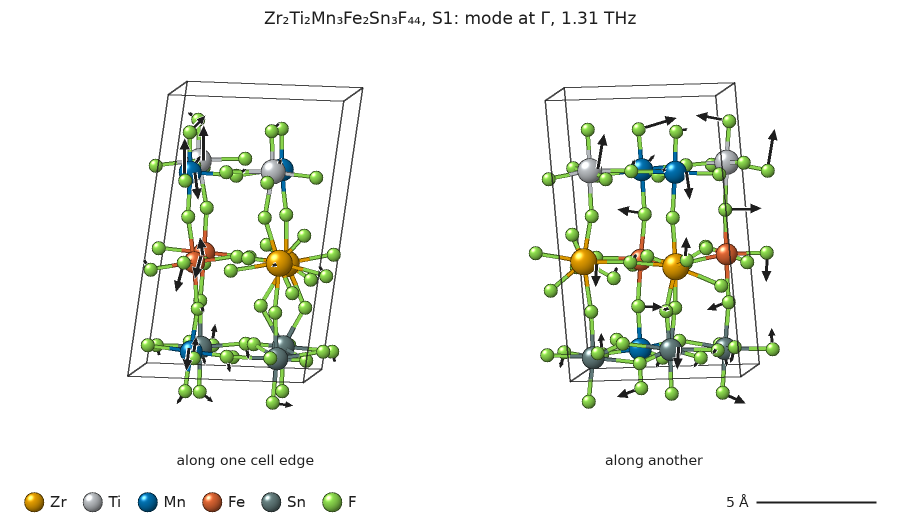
The lowest optical mode at Γ, in S1: 1.31 THz (44 cm⁻¹). By kinetic energy it is 88% F. The arrows give the atoms' displacements, much enlarged and seen along two edges of the cell. Those under 15% of the largest are left out.

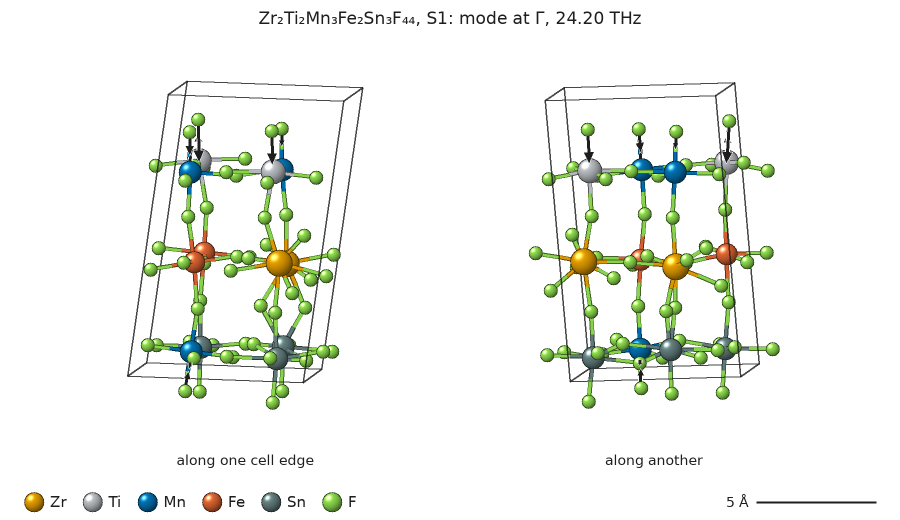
The highest mode at Γ, in S1: 24.20 THz (807 cm⁻¹). By kinetic energy it is 67% F and 24% Ti. The arrows give the atoms' displacements, much enlarged and seen along two edges of the cell. Those under 15% of the largest are left out.

## S7, at +3.7 meV/atom

Harmonic phonons, in a supercell of 112 atoms: the mean frequency is 9.30 THz and the highest 25.32 THz.
This small supercell only interpolates most wave vectors, so imaginary modes in it are weak evidence of instability. They came out at q = (0, 0.5, 0), 1.71i THz (its cell is too large to follow); q = (0, 0.5, 0.5), 1.70i THz (its cell is too large to follow); q = (0.5, 0, 0), 1.38i THz (its cell is too large to follow); q = (0.5, 0, 0.5), 1.29i THz (its cell is too large to follow).
On the mesh, 0.6% of the modes came out below 0.3i THz. Imaginary modes count as real in what follows.
The zero-point energy is 57.8 meV/atom. The vibrational free energy is 21.7 meV/atom at 300 K and -215.9 at 900 K, with entropies of 2.87 and 5.87 k per atom.

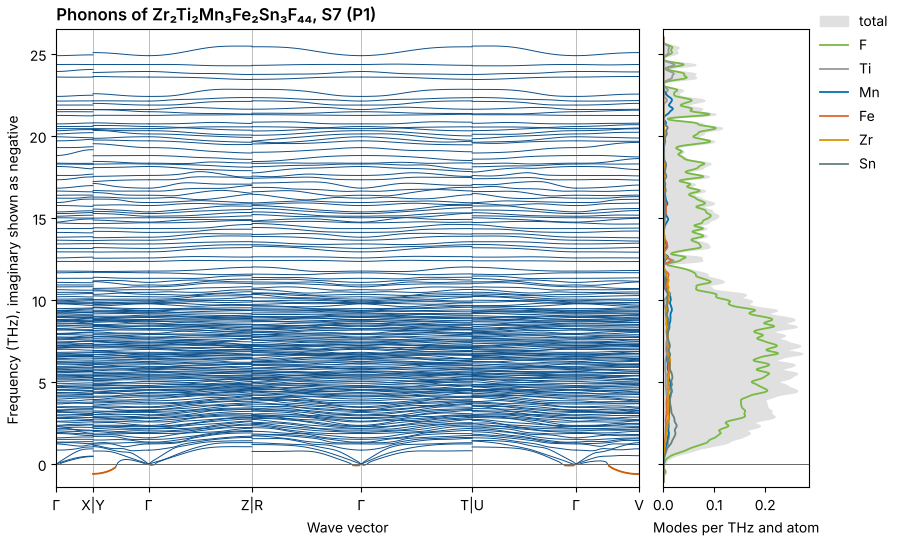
The phonon dispersion of S7, at +3.7 meV/atom, and its density of states by element, from finite displacements in a supercell of 896 atoms in the learned potential, with no splitting of longitudinal and transverse optical modes at Γ. Branches fall to 0.61i THz, and 0.1% of all modes lie below 0.3i THz, so it is dynamically unstable. The top tenth of the frequency range, which ends near 25.5 THz, is 65% F and 33% Ti by kinetic energy.

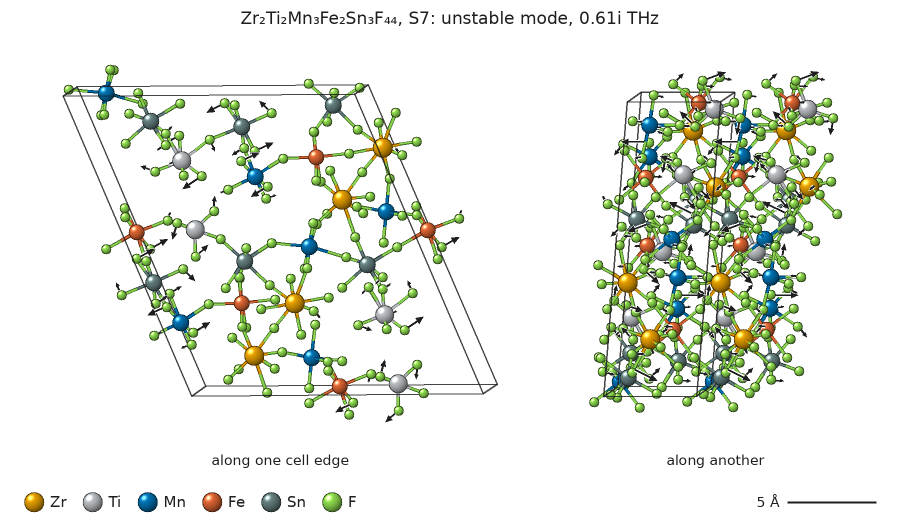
The softest mode of S7 among the wave vectors that the supercell holds, 0.61i THz at q = (0, 0.5, 0.5) in the primitive cell's axes, which is 85% F by kinetic energy. Moved along it and relaxed, the structure fell by 0.9 meV/atom. The arrows give the atoms' displacements, much enlarged and seen along two edges of the cell. Those under 15% of the largest are left out.

## S9, at +6.9 meV/atom

Harmonic phonons, in a supercell of 112 atoms: the mean frequency is 9.38 THz and the highest 23.30 THz.
This small supercell only interpolates most wave vectors, so imaginary modes in it are weak evidence of instability. They came out at q = (0, 0.5, 0), 1.96i THz (its cell is too large to follow); q = (0, 0.5, 0.5), 1.79i THz (its cell is too large to follow); q = (0.5, 0, 0), 1.48i THz (its cell is too large to follow); q = (0.5, 0.5, 0), 0.87i THz (its cell is too large to follow).
On the mesh, 0.5% of the modes came out below 0.3i THz. Imaginary modes count as real in what follows.
The zero-point energy is 58.3 meV/atom. The vibrational free energy is 24.3 meV/atom at 300 K and -207.8 at 900 K, with entropies of 2.76 and 5.76 k per atom.

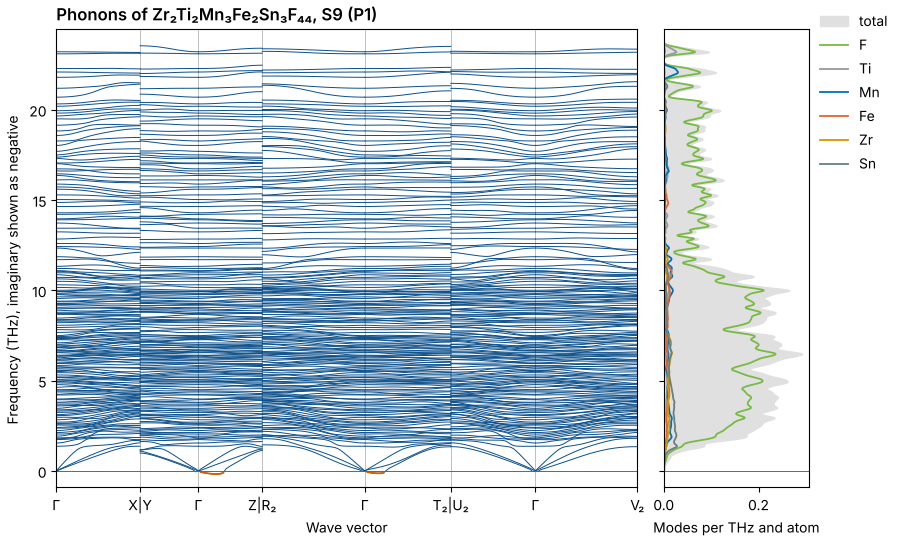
The phonon dispersion of S9, at +6.9 meV/atom, and its density of states by element, from finite displacements in a supercell of 896 atoms in the learned potential, with no splitting of longitudinal and transverse optical modes at Γ. A branch dips to 0.18i THz, but only where it is interpolated: at the wave vectors that the supercell holds, none is imaginary. The search's smaller supercell had given 1.96i THz at q = (0, 0.5, 0), which this one doesn't bear out. The top tenth of the frequency range, which ends near 23.5 THz, is 72% F and 15% Mn by kinetic energy, and the lowest 15% of the modes are 68% F.
